# The orderings of YbTi6CoSbAuF36 on framework F2

The nominal charges in YbTi6CoSbAuF36 are Yb +3, Ti +4, Co +3, Sb +3, Au +3 and F -1. This lists ways in which its elements can be arranged on one framework, each relaxed, atoms and cell together. These energies come from a learned interatomic potential, not from DFT, and are for static structures at zero pressure.

Framework F2 was taken from state S5. In its cell of 46 atoms, Ti, Co, Sb, Yb and Au share sites, which gives 5040 arrangements. With the shared sites taken as alike it has space group P1, and 1 symmetry operations map the cell on itself. 512 distinct ones were relaxed. A lattice cluster expansion proposed most of them, by importance sampling, but every energy is the potential's own. In 247 the atoms left the framework as they relaxed.

The mean cell, in Å and degrees: a 5.299, b 11.321, c 11.548, α 94.7, β 94.2, γ 102.8
Its other atoms, in fractional coordinates:
F 0.554 0.440 0.008
F 0.739 0.775 0.431
F 0.564 0.528 0.471
F 0.763 0.676 0.636
F 0.640 0.989 0.415
F 0.502 0.658 0.046
F 0.716 0.089 0.884
F 0.227 0.857 0.030
F 0.515 0.071 0.081
F 0.732 0.899 0.005
F 0.219 0.084 0.897
F 0.381 0.889 0.825
F 0.248 0.664 0.390
F 0.814 0.375 0.574
F 0.820 0.471 0.821
F 0.239 0.096 0.667
F 0.001 0.783 0.234
F 0.354 0.499 0.208
F 0.169 0.339 0.404
F 0.767 0.699 0.844
F 0.962 0.024 0.236
F 0.025 0.272 0.780
F 0.835 0.316 0.124
F 0.412 0.856 0.578
F 0.896 0.921 0.734
F 0.318 0.267 0.140
F 0.238 0.595 0.618
F 0.638 0.351 0.329
F 0.982 0.610 0.025
F 0.503 0.800 0.233
F 0.341 0.515 0.832
F 0.856 0.535 0.221
F 0.126 0.965 0.439
F 0.451 0.185 0.481
F 0.344 0.371 0.624
F 0.737 0.095 0.645
The shared sites:
1 0.840 0.902 0.307
2 0.975 0.077 0.775
3 0.582 0.383 0.161
4 0.504 0.690 0.539
5 0.480 0.355 0.473
6 0.666 0.588 0.924
7 0.427 0.025 0.545
8 0.464 0.961 0.965
9 0.189 0.640 0.193
10 0.062 0.437 0.717

Each line gives the elements on the shared sites in that order, the space group before relaxing if it isn't P1, the number of arrangements that symmetry makes the same as this one, the relaxed volume in Å³/atom, and the energy in meV per atom above the lowest state of YbTi6CoSbAuF36 that the search found. These are the 100 lowest of the 512, in no order.

Ti Ti Ti Ti Ti Ti Yb Sb Au Co, ×1, 14.68, +38.1
Ti Ti Ti Sb Ti Ti Co Ti Yb Au, ×1, 14.58, +19.5
Ti Ti Sb Ti Ti Ti Co Ti Au Yb, ×1, 14.39, +15.0, left the framework
Sb Ti Ti Ti Ti Ti Yb Ti Co Au, ×1, 14.08, +19.7
Ti Ti Ti Ti Au Ti Co Sb Yb Ti, ×1, 14.21, +59.6
Sb Ti Ti Ti Ti Ti Au Ti Co Yb, ×1, 14.37, +23.3, left the framework
Ti Ti Ti Ti Ti Ti Au Sb Co Yb, ×1, 14.42, +24.5
Sb Ti Ti Ti Au Ti Co Ti Yb Ti, ×1, 14.19, +56.1, left the framework
Ti Ti Ti Ti Ti Ti Yb Sb Co Au, ×1, 15.28, +31.6
Ti Au Sb Yb Ti Co Ti Ti Ti Ti, ×1, 14.51, +40.1, left the framework
Ti Ti Sb Co Ti Au Ti Yb Ti Ti, ×1, 13.87, +51.4, left the framework
Ti Ti Au Ti Ti Ti Co Sb Yb Ti, ×1, 14.30, +57.3
Ti Ti Ti Ti Au Ti Ti Sb Co Yb, ×1, 15.17, +64.1
Ti Yb Ti Ti Au Ti Co Sb Ti Ti, ×1, 14.21, +64.5, left the framework
Ti Ti Sb Co Ti Ti Ti Ti Au Yb, ×1, 14.28, +38.6
Ti Sb Ti Ti Ti Ti Yb Ti Co Au, ×1, 14.98, +28.0
Sb Yb Ti Ti Ti Ti Ti Ti Co Au, ×1, 14.52, +57.9, left the framework
Sb Ti Ti Yb Ti Ti Ti Ti Au Co, ×1, 14.49, +62.3, left the framework
Ti Yb Ti Ti Ti Ti Ti Sb Au Co, ×1, 14.68, +50.1
Ti Ti Sb Co Ti Yb Au Ti Ti Ti, ×1, 13.70, +46.7, left the framework
Sb Yb Ti Ti Ti Ti Ti Ti Au Co, ×1, 14.13, +46.8
Ti Sb Ti Ti Ti Ti Yb Ti Au Co, ×1, 14.82, +32.2
Sb Co Ti Ti Ti Yb Ti Ti Au Ti, ×1, 14.51, +47.8, left the framework
Ti Ti Yb Ti Ti Ti Co Sb Ti Au, ×1, 14.67, +55.3
Sb Ti Yb Ti Ti Ti Co Ti Ti Au, ×1, 14.33, +57.7
Ti Ti Sb Ti Ti Au Ti Ti Co Yb, ×1, 14.26, +59.6
Ti Co Ti Ti Ti Ti Ti Sb Yb Au, ×1, 14.52, +55.0
Ti Ti Ti Ti Yb Ti Co Sb Ti Au, ×1, 15.20, +63.3
Ti Ti Ti Ti Ti Sb Co Ti Au Yb, ×1, 14.40, +29.7
Sb Ti Ti Ti Ti Ti Co Ti Au Yb, ×1, 14.75, +23.9
Ti Ti Ti Ti Sb Ti Yb Ti Co Au, ×1, 14.96, +21.8
Ti Au Sb Ti Ti Ti Ti Ti Yb Co, ×1, 13.98, +38.6
Ti Ti Sb Ti Ti Ti Yb Ti Au Co, ×1, 14.25, +11.8
Ti Ti Ti Sb Ti Ti Au Ti Yb Co, ×1, 14.12, +18.5
Sb Ti Ti Co Ti Au Yb Ti Ti Ti, ×1, 14.30, +58.0
Ti Ti Ti Ti Ti Ti Co Sb Au Yb, ×1, 14.63, +15.8
Ti Ti Ti Ti Sb Ti Yb Ti Au Co, ×1, 14.59, +27.7
Ti Ti Sb Ti Ti Ti Au Ti Co Yb, ×1, 15.09, +24.8
Ti Ti Sb Ti Ti Ti Yb Ti Co Au, ×1, 14.17, +8.8
Ti Au Ti Ti Co Ti Ti Ti Yb Sb, ×1, 15.18, +65.2
Ti Ti Ti Yb Ti Sb Ti Ti Co Au, ×1, 14.96, +55.2
Yb Ti Ti Ti Ti Ti Co Sb Ti Au, ×1, 14.90, +42.7
Au Ti Ti Ti Ti Ti Yb Ti Sb Co, ×1, 14.46, +62.0
Ti Ti Ti Au Ti Ti Co Sb Yb Ti, ×1, 15.12, +49.7
Ti Sb Ti Ti Ti Co Yb Ti Au Ti, ×1, 15.46, +59.9, left the framework
Ti Ti Ti Ti Ti Au Co Sb Yb Ti, ×1, 15.22, +54.1
Ti Yb Sb Ti Ti Ti Ti Ti Au Co, ×1, 14.12, +37.6
Ti Ti Sb Yb Ti Ti Ti Ti Co Au, ×1, 14.61, +37.7, left the framework
Co Ti Ti Ti Yb Ti Ti Sb Ti Au, ×1, 15.18, +47.9, left the framework
Ti Yb Ti Sb Ti Ti Co Ti Au Ti, ×1, 14.50, +40.6
Ti Ti Ti Ti Ti Sb Au Ti Co Yb, ×1, 15.16, +30.7
Ti Ti Ti Ti Ti Sb Yb Ti Co Au, ×1, 14.93, +18.1
Ti Ti Ti Ti Ti Sb Yb Ti Au Co, ×1, 14.55, +21.3
Ti Ti Ti Ti Yb Ti Au Sb Ti Co, ×1, 15.44, +50.7
Ti Au Ti Ti Ti Ti Co Sb Ti Yb, ×1, 14.43, +62.7
Ti Ti Ti Yb Sb Ti Au Ti Ti Co, ×1, 15.54, +61.5
Ti Ti Ti Ti Au Sb Yb Ti Ti Co, ×1, 15.31, +58.0, left the framework
Ti Yb Ti Ti Ti Ti Co Sb Ti Au, ×1, 15.07, +45.4
Ti Ti Ti Co Ti Ti Ti Sb Yb Au, ×1, 14.58, +63.9, left the framework
Ti Ti Ti Yb Ti Ti Co Sb Ti Au, ×1, 14.76, +40.0
Co Ti Ti Ti Sb Ti Ti Ti Yb Au, ×1, 15.67, +57.3, left the framework
Sb Ti Ti Ti Ti Ti Co Ti Yb Au, ×1, 14.46, +23.4
Ti Au Sb Co Ti Ti Ti Ti Yb Ti, ×1, 14.10, +51.5
Ti Ti Ti Sb Ti Ti Yb Ti Au Co, ×1, 14.44, +18.3
Ti Ti Ti Ti Ti Ti Co Sb Yb Au, ×1, 14.76, +3.3
Ti Ti Ti Sb Ti Ti Yb Ti Co Au, ×1, 14.47, +22.4
Ti Ti Ti Ti Sb Ti Au Ti Yb Co, ×1, 14.56, +19.2
Sb Ti Ti Ti Ti Yb Co Ti Au Ti, ×1, 14.43, +34.0
Ti Sb Ti Yb Ti Ti Co Ti Ti Au, ×1, 15.11, +30.7, left the framework
Ti Ti Ti Ti Ti Sb Au Ti Yb Co, ×1, 14.15, +23.7
Ti Ti Sb Yb Ti Ti Co Ti Au Ti, ×1, 14.50, +42.2, left the framework
Ti Co Ti Ti Ti Ti Au Sb Yb Ti, ×1, 14.24, +56.7
Sb Ti Ti Ti Au Ti Ti Co Yb Ti, ×1, 14.19, +56.8, left the framework
Yb Ti Sb Ti Ti Ti Ti Ti Co Au, ×1, 14.07, +65.2
Ti Ti Ti Ti Au Co Yb Sb Ti Ti, ×1, 14.32, +59.6, left the framework
Co Ti Ti Ti Ti Sb Ti Ti Yb Au, ×1, 15.41, +56.5
Ti Sb Ti Ti Ti Ti Co Ti Yb Au, ×1, 14.77, +7.6
Sb Ti Ti Ti Ti Yb Au Ti Ti Co, ×1, 13.76, +60.3, left the framework
Ti Au Ti Co Ti Yb Ti Sb Ti Ti, ×1, 13.54, +52.7, left the framework
Ti Yb Sb Ti Ti Co Au Ti Ti Ti, ×1, 14.86, +49.6, left the framework
Ti Au Ti Ti Ti Ti Co Sb Yb Ti, ×1, 13.95, +56.4
Ti Ti Ti Ti Ti Ti Au Sb Yb Co, ×1, 14.28, +9.1
Ti Ti Ti Sb Ti Ti Co Ti Au Yb, ×1, 14.66, +37.6
Ti Ti Sb Ti Au Ti Yb Ti Co Ti, ×1, 14.66, +53.8
Ti Sb Ti Ti Ti Yb Co Au Ti Ti, ×1, 13.93, +65.0
Ti Ti Sb Ti Ti Ti Co Ti Yb Au, ×1, 14.33, +19.8
Ti Sb Ti Ti Ti Yb Co Ti Ti Au, ×1, 14.41, +30.7, left the framework
Ti Au Ti Yb Ti Ti Co Sb Ti Ti, ×1, 14.61, +52.9
Sb Ti Ti Ti Ti Ti Au Ti Yb Co, ×1, 14.11, +15.5, left the framework
Ti Ti Ti Ti Sb Ti Co Ti Yb Au, ×1, 14.49, +22.4
Ti Ti Ti Ti Sb Au Yb Ti Ti Co, ×1, 13.96, +64.4, left the framework
Ti Au Ti Yb Ti Ti Sb Ti Co Ti, ×1, 14.40, +62.7, left the framework
Ti Ti Ti Ti Co Ti Ti Sb Yb Au, ×1, 14.82, +59.1
Ti Sb Ti Yb Ti Ti Au Ti Ti Co, ×1, 15.26, +54.6
Ti Ti Yb Ti Ti Sb Ti Ti Au Co, ×1, 14.72, +64.3, left the framework
Sb Ti Ti Yb Ti Ti Co Ti Au Ti, ×1, 14.28, +55.8, left the framework
Ti Ti Ti Ti Ti Sb Co Ti Yb Au, ×1, 14.67, +23.5
Sb Co Ti Ti Ti Ti Ti Ti Au Yb, ×1, 14.81, +45.4, left the framework
Co Ti Ti Ti Ti Ti Yb Sb Ti Au, ×1, 15.02, +40.4
Ti Sb Ti Ti Ti Ti Au Ti Yb Co, ×1, 14.42, +10.3

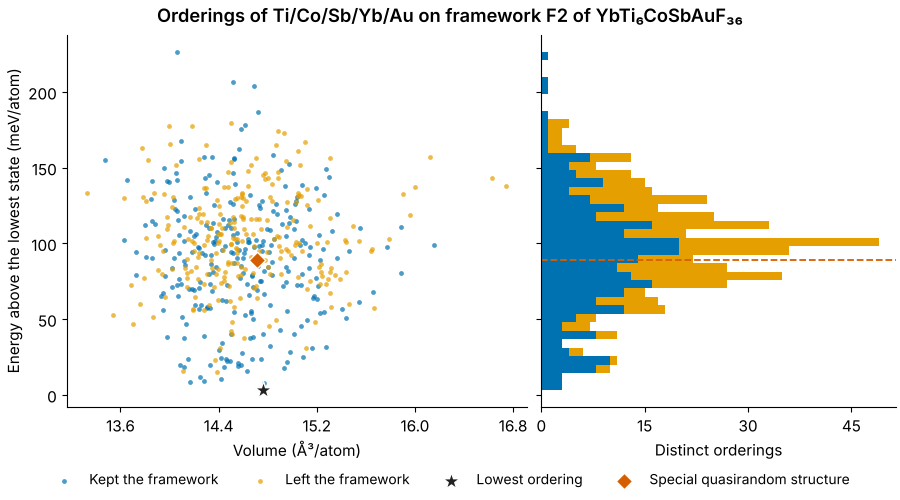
A sample of 512 orderings of Ti/Co/Sb/Yb/Au in the 46-atom cell of framework F2, weighted towards low energies, lies from +3.3 to +226.7 meV/atom once relaxed. The special quasirandom structure lies at +89.3. In 247 the atoms left the framework.
